# Bound pairs of defects: LiSn2Pd2Cl9, polymorph S1

The nominal charges in LiSn2Pd2Cl9 are Li +1, Sn +2, Pd +2 and Cl -1.

Defects of opposite charge attract, and two antisites that undo each other can sit side by side. So the cheapest neutral exchanges or pairs of vacancies were put in one cell and relaxed, the first on its chosen site and the second on the nearest site of its kind. A vacancy near its own interstitial wasn't tried. Such a pair may heal, but where it doesn't it can be much cheaper than the two apart. Such a cell is neutral, but its dipole still meets its images. That is taken away as for two point charges, of the size that the two have when apart, in the static permittivity, and half of it joins the error bar, taken at their nominal charges if those are larger.

The supercell of 56 atoms, the settings of VASP's r²SCAN+rVV10, the formation energy and the crystal's chemical potentials are those of the native point defects. There the perfect cell's energy was −653.8957 eV, and HSE06's band edges gave E_v = 0.810 eV and a gap of 2.39 eV.

## The Cl vacancy with the Li vacancy

The two sites are 2.40 Å apart in the perfect crystal. VASP printed this energy after each step of the relaxation, in eV, and then these last iterations.

```
   1 F= -.64051187E+03 E0= -.64051187E+03  d E =-.735621E-34
   1 F= -.64092724E+03 E0= -.64092724E+03  d E =-.640927E+03
   2 F= -.64100203E+03 E0= -.64100203E+03  d E =-.641002E+03
   3 F= -.64103129E+03 E0= -.64103129E+03  d E =-.641031E+03
   4 F= -.64104588E+03 E0= -.64104588E+03  d E =-.641046E+03
   5 F= -.64105367E+03 E0= -.64105367E+03  d E =-.641054E+03
   6 F= -.64105734E+03 E0= -.64105734E+03  d E =-.641057E+03
   7 F= -.64105988E+03 E0= -.64105988E+03  d E =-.641060E+03
   8 F= -.64106134E+03 E0= -.64106134E+03  d E =-.641061E+03
   1 F= -.64106222E+03 E0= -.64106222E+03  d E =-.174655E-13
   1 F= -.64095528E+03 E0= -.64095528E+03  d E =-.251640E-35
   1 F= -.64106280E+03 E0= -.64106280E+03  d E =-.798005E-13

       N       E                     dE             d eps       ncg     rms          rms(c)
...
DAV:  11    -0.641060979115E+03   -0.21236E-02   -0.42776E-02   496   0.642E-01    0.571E-01
DAV:  12    -0.641062372335E+03   -0.13932E-02   -0.14582E-02   576   0.395E-01    0.266E-01
DAV:  13    -0.641062797069E+03   -0.42473E-03   -0.44600E-03   464   0.215E-01    0.193E-01
DAV:  14    -0.641062621278E+03    0.17579E-03   -0.17260E-03   552   0.156E-01    0.115E-01
DAV:  15    -0.641062787950E+03   -0.16667E-03   -0.10197E-03   456   0.956E-02    0.101E-01
DAV:  16    -0.641062798639E+03   -0.10689E-04   -0.28418E-04   344   0.705E-02
   1 F= -.64106280E+03 E0= -.64106280E+03  d E =-.798005E-13

  free  energy   TOTEN  =      -641.06279864 eV
  energy  without entropy=     -641.06279864  energy(sigma->0) =     -641.06279864
```

With the other k-point the same atoms gave this.

```
   1 F= -.64107649E+03 E0= -.64107649E+03  d E =-.296226E-14
```

Among the native defects, the two relaxed states gave these values.

| State | E_defect − E_perfect (eV) | Far atoms' constant (V) | E_corr (eV) | E_f against the pure elements, at E_F = 0 (eV) |
|---|---|---|---|---|
| Cl vacancy at +1 | 5.502 | 0.147 | 0.152 | 0.52 |
| Li vacancy at −1 | 7.716 | 0.016 | 0.316 | 4.90 |

The pair's cell lies −641.0628 − (−653.8957) = 12.833 eV from the perfect one, and its largest force ended at 0.033 eV/Å. The relaxation and the second sampling of k took 24 min of wall time on 16 CPU cores. Far apart the two are cheapest at charges +1 and −1, where they cost (5.502) + (0.152) + (7.716) + (0.316) = 13.686 eV, counting each one's difference and its correction. Two such point charges attract by 0.941 eV among their images and by 0.921 eV alone, so +0.020 eV is added to the pair's cell. Their binding energy is 13.686 − (12.852) = 0.83 ± 0.08 eV, where a positive value means that they attract. The error bar covers the k-points, the corrections and the three relaxations, and leaves out strain between images and the functional. With the removed atoms returned to their reservoirs, the pair costs 0.52 eV when fixed by the rival phases.

## The Li-on-Pd antisite with the Pd-on-Li antisite

The two sites are 5.08 Å apart in the perfect crystal. VASP printed this energy after each step of the relaxation, in eV, and then these last iterations.

```
   1 F= -.65074792E+03 E0= -.65074581E+03  d E =-.420100E-02
   1 F= -.65175843E+03 E0= -.65175843E+03  d E =-.651758E+03
   2 F= -.65227198E+03 E0= -.65227198E+03  d E =-.652272E+03
   3 F= -.65244052E+03 E0= -.65244052E+03  d E =-.652441E+03
   4 F= -.65249299E+03 E0= -.65249299E+03  d E =-.652493E+03
   5 F= -.65255551E+03 E0= -.65255551E+03  d E =-.652556E+03
   6 F= -.65259343E+03 E0= -.65259343E+03  d E =-.652593E+03
   7 F= -.65261853E+03 E0= -.65261853E+03  d E =-.652619E+03
   8 F= -.65263337E+03 E0= -.65263337E+03  d E =-.652633E+03
   9 F= -.65264342E+03 E0= -.65264342E+03  d E =-.652643E+03
  10 F= -.65264881E+03 E0= -.65264881E+03  d E =-.652649E+03
  11 F= -.65265347E+03 E0= -.65265347E+03  d E =-.652653E+03
  12 F= -.65265613E+03 E0= -.65265613E+03  d E =-.652656E+03
  13 F= -.65265780E+03 E0= -.65265780E+03  d E =-.652658E+03
  14 F= -.65265995E+03 E0= -.65265995E+03  d E =-.652660E+03
   1 F= -.65266061E+03 E0= -.65266061E+03  d E =-.109926E-22

       N       E                     dE             d eps       ncg     rms          rms(c)
...
DAV:   2    -0.652690127624E+03    0.80421E-01   -0.34850E-01   516   0.174E+00    0.172E+00
DAV:   3    -0.652658906420E+03    0.31221E-01   -0.16240E-01   524   0.938E-01    0.651E-01
DAV:   4    -0.652661175165E+03   -0.22687E-02   -0.52083E-02   608   0.668E-01    0.571E-01
DAV:   5    -0.652661061582E+03    0.11358E-03   -0.68040E-03   464   0.289E-01    0.337E-01
DAV:   6    -0.652660659355E+03    0.40223E-03   -0.14400E-03   480   0.126E-01    0.121E-01
DAV:   7    -0.652660610938E+03    0.48417E-04   -0.89183E-04   440   0.800E-02
   1 F= -.65266061E+03 E0= -.65266061E+03  d E =-.109926E-22

  free  energy   TOTEN  =      -652.66061094 eV
  energy  without entropy=     -652.66061094  energy(sigma->0) =     -652.66061094
```

With the other k-point the same atoms gave this.

```
   1 F= -.65267116E+03 E0= -.65267116E+03  d E =-.269421E-23
```

Among the native defects, the two relaxed states gave these values.

| State | E_defect − E_perfect (eV) | Far atoms' constant (V) | E_corr (eV) | E_f against the pure elements, at E_F = 0 (eV) |
|---|---|---|---|---|
| Li-on-Pd antisite at 0 | 18.094 | 0.000 | 0.000 | −2.28 |
| Pd-on-Li antisite at 0 | −16.477 | 0.000 | 0.000 | 3.89 |

The pair's cell lies −652.6606 − (−653.8957) = 1.235 eV from the perfect one, and its largest force ended at 0.021 eV/Å. The relaxation and the second sampling of k took 15 min of wall time on 16 CPU cores. Far apart the two are cheapest at charges 0 and 0, where they cost (18.094) + (0.000) + (−16.477) + (0.000) = 1.617 eV, counting each one's difference and its correction. Their binding energy is 1.617 − (1.235) = 0.38 ± 0.06 eV, where a positive value means that they attract. The error bar covers the k-points, the corrections and the three relaxations, and leaves out strain between images and the functional. An exchange adds and removes nothing, so the pair costs 1.24 eV under any conditions.

At the undoped crystal's Fermi level at 600 K a lone defect can take another charge. In their lowest charges there, the two cost 1.19 eV when fixed by the rival phases, so against those the neutral pair is bound by −0.05 eV. A charged pair wasn't tried, and could bind more.

## The Pd-on-Sn antisite with the Sn-on-Pd antisite

VASP printed this energy after each step of the relaxation, in eV.

```
   1 F= -.64872901E+03 E0= -.64872354E+03  d E =-.109325E-01
   1 F= -.65053297E+03 E0= -.65053297E+03  d E =-.650533E+03
   2 F= -.65141207E+03 E0= -.65141207E+03  d E =-.651412E+03
   3 F= -.65185245E+03 E0= -.65185245E+03  d E =-.651852E+03
   4 F= -.65205768E+03 E0= -.65205768E+03  d E =-.652058E+03
   5 F= -.65212791E+03 E0= -.65212791E+03  d E =-.652128E+03
   6 F= -.65218902E+03 E0= -.65218902E+03  d E =-.652189E+03
   7 F= -.65224976E+03 E0= -.65224976E+03  d E =-.652250E+03
   8 F= -.65226601E+03 E0= -.65226601E+03  d E =-.652266E+03
   9 F= -.65234066E+03 E0= -.65234066E+03  d E =-.652341E+03
  10 F= -.65238748E+03 E0= -.65238748E+03  d E =-.652387E+03
  11 F= -.65244056E+03 E0= -.65244056E+03  d E =-.652441E+03
  12 F= -.65248482E+03 E0= -.65248482E+03  d E =-.652485E+03
  13 F= -.65253688E+03 E0= -.65253688E+03  d E =-.652537E+03
  14 F= -.65258767E+03 E0= -.65258767E+03  d E =-.652588E+03
  15 F= -.65263845E+03 E0= -.65263845E+03  d E =-.652638E+03
  16 F= -.65262855E+03 E0= -.65262855E+03  d E =-.652629E+03
  17 F= -.65270406E+03 E0= -.65270406E+03  d E =-.652704E+03
  18 F= -.65271013E+03 E0= -.65271013E+03  d E =-.652710E+03
  19 F= -.65274749E+03 E0= -.65274749E+03  d E =-.652747E+03
  20 F= -.65276003E+03 E0= -.65276003E+03  d E =-.652760E+03
  21 F= -.65277670E+03 E0= -.65277670E+03  d E =-.652777E+03
  22 F= -.65278688E+03 E0= -.65278688E+03  d E =-.652787E+03
  23 F= -.65279400E+03 E0= -.65279400E+03  d E =-.652794E+03
  24 F= -.65279987E+03 E0= -.65279987E+03  d E =-.652800E+03
  25 F= -.65280510E+03 E0= -.65280510E+03  d E =-.652805E+03
  26 F= -.65280923E+03 E0= -.65280923E+03  d E =-.652809E+03
   1 F= -.65281192E+03 E0= -.65281192E+03  d E =-.424615E-30
   1 F= -.65269652E+03 E0= -.65269652E+03  d E =-.124905E-11
   1 F= -.65281613E+03 E0= -.65281613E+03  d E =-.602707E-15
```

The relaxation and the second sampling of k took 31 min of wall time on 16 CPU cores.

In the relaxation one of the two exchanged atoms went most of the way back to its own site, so this pair isn't stable on these sites, and has no binding energy.

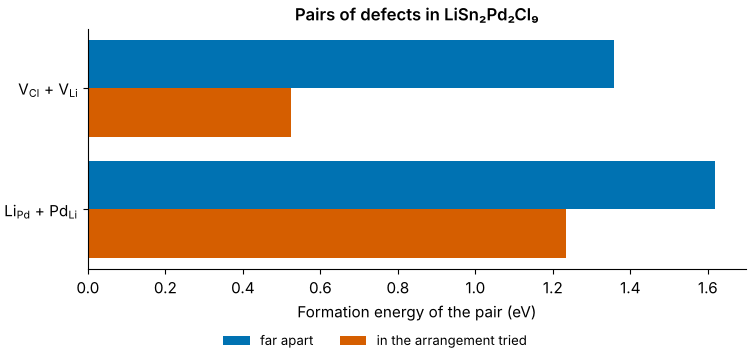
Each neutral pair's formation energy with its two defects far apart, and with the second on the nearest site of its kind to the first one's chosen site, which needn't be the closest pair in the crystal. The difference is their binding energy. A subscript is the site.

One arrangement of each pair was tried: the first defect on its chosen site, and the second on the nearest to that, which needn't be its own best. Another may bind more strongly.
